# The orderings of Ga3CoCl6 on framework F3

The nominal charges in Ga3CoCl6 are Ga +1, Co +3 and Cl -1. This lists ways in which its elements can be arranged on one framework, each relaxed, atoms and cell together. These energies come from a learned interatomic potential, not from DFT, and are for static structures at zero pressure.

Framework F3 was taken from state S18. In its cell of 40 atoms, Co and Ga share sites, which gives 1820 arrangements. With the shared sites taken as alike it has space group P1, and 1 symmetry operations map the cell on itself. Symmetry leaves 1820 distinct ones, and all were relaxed. In 1111 the atoms left the framework as they relaxed.

The mean cell, in Å and degrees: a 10.611, b 10.994, c 11.203, α 105.9, β 103.9, γ 112.5
Its other atoms, in fractional coordinates:
Cl 0.417 0.978 0.290
Cl 0.841 0.869 0.803
Cl 0.674 0.096 0.652
Cl 0.023 0.833 0.196
Cl 0.535 0.508 0.652
Cl 0.590 0.137 0.099
Cl 0.482 0.306 0.315
Cl 0.461 0.777 0.739
Cl 0.261 0.162 0.481
Cl 0.887 0.249 0.988
Cl 0.277 0.845 0.495
Cl 0.213 0.094 0.996
Cl 0.796 0.292 0.444
Cl 0.600 0.691 0.988
Cl 0.598 0.735 0.468
Cl 0.260 0.809 0.949
Cl 0.031 0.643 0.633
Cl 0.414 0.477 0.126
Cl 0.036 0.964 0.618
Cl 0.172 0.594 0.128
Cl 0.839 0.986 0.363
Cl 0.874 0.510 0.874
Cl 0.496 0.317 0.884
Cl 0.138 0.472 0.427
The shared sites:
1 0.830 0.574 0.251
2 0.129 0.355 0.762
3 0.622 0.734 0.669
4 0.371 0.053 0.109
5 0.136 0.564 0.904
6 0.046 0.633 0.429
7 0.631 0.537 0.080
8 0.041 0.151 0.559
9 0.916 0.478 0.082
10 0.280 0.306 0.911
11 0.045 0.429 0.594
12 0.828 0.780 0.423
13 0.234 0.953 0.362
14 0.701 0.373 0.294
15 0.379 0.550 0.777
16 0.896 0.240 0.779

Each line gives the elements on the shared sites in that order, the space group before relaxing if it isn't P1, the number of arrangements that symmetry makes the same as this one, the relaxed volume in Å³/atom, and the energy in meV per atom above the lowest state of Ga3CoCl6 that the search found. These are the 100 lowest of the 1820, in no order.

Ga Co Ga Co Ga Co Ga Ga Ga Ga Ga Ga Co Ga Ga Ga, ×1, 25.82, +47.8
Co Co Ga Ga Ga Ga Ga Co Ga Ga Ga Ga Ga Ga Co Ga, ×1, 25.92, +67.9
Ga Co Co Co Ga Ga Co Ga Ga Ga Ga Ga Ga Ga Ga Ga, ×1, 25.33, +52.4
Ga Co Ga Co Ga Ga Ga Ga Co Ga Ga Ga Co Ga Ga Ga, ×1, 25.20, +40.6
Co Co Co Ga Co Ga Ga Ga Ga Ga Ga Ga Ga Ga Ga Ga, ×1, 26.18, +48.1
Ga Co Ga Ga Ga Co Ga Ga Co Ga Ga Ga Co Ga Ga Ga, ×1, 25.40, +65.3, left the framework
Co Co Ga Ga Ga Ga Ga Ga Ga Ga Ga Ga Ga Co Co Ga, ×1, 26.23, +62.1
Co Co Ga Ga Ga Ga Ga Ga Ga Co Ga Ga Co Ga Ga Ga, ×1, 25.75, +42.9
Co Co Ga Co Ga Co Ga Ga Ga Ga Ga Ga Ga Ga Ga Ga, ×1, 25.72, +37.3
Co Co Ga Co Ga Ga Ga Ga Co Ga Ga Ga Ga Ga Ga Ga, ×1, 25.71, +38.3
Co Ga Ga Co Ga Ga Ga Ga Ga Ga Co Ga Co Ga Ga Ga, ×1, 26.44, +60.9
Co Co Ga Ga Ga Ga Ga Co Ga Ga Ga Ga Ga Co Ga Ga, ×1, 26.10, +67.4
Co Co Ga Co Ga Ga Ga Ga Ga Ga Co Ga Ga Ga Ga Ga, ×1, 25.69, +39.3
Ga Co Ga Co Ga Co Ga Ga Ga Co Ga Ga Ga Ga Ga Ga, ×1, 26.21, +68.2
Ga Co Ga Co Co Co Ga Ga Ga Ga Ga Ga Ga Ga Ga Ga, ×1, 25.95, +66.4
Ga Co Co Co Ga Co Ga Ga Ga Ga Ga Ga Ga Ga Ga Ga, ×1, 25.84, +44.0
Co Co Ga Ga Ga Co Co Ga Ga Ga Ga Ga Ga Ga Ga Ga, ×1, 24.51, +61.3, left the framework
Co Co Ga Ga Co Ga Ga Ga Ga Ga Ga Ga Co Ga Ga Ga, ×1, 25.95, +36.1
Ga Co Co Co Ga Ga Ga Ga Co Ga Ga Ga Ga Ga Ga Ga, ×1, 25.17, +48.6
Co Co Co Ga Ga Ga Ga Ga Ga Ga Ga Ga Co Ga Ga Ga, ×1, 25.90, +11.4
Ga Co Ga Co Ga Ga Co Ga Ga Ga Ga Ga Co Ga Ga Ga, ×1, 25.52, +47.1
Ga Co Ga Co Co Ga Ga Ga Co Ga Ga Ga Ga Ga Ga Ga, ×1, 25.48, +65.4, left the framework
Co Co Co Ga Ga Ga Ga Ga Ga Co Ga Ga Ga Ga Ga Ga, ×1, 25.90, +48.4
Co Co Ga Ga Ga Ga Ga Ga Ga Ga Ga Co Ga Co Ga Ga, ×1, 26.35, +68.2
Ga Co Ga Ga Ga Ga Ga Ga Ga Ga Ga Co Co Ga Co Ga, ×1, 26.60, +68.7, left the framework
Co Ga Co Co Ga Ga Ga Ga Ga Ga Co Ga Ga Ga Ga Ga, ×1, 26.18, +63.1
Co Co Ga Co Ga Ga Co Ga Ga Ga Ga Ga Ga Ga Ga Ga, ×1, 25.62, +41.8
Ga Co Ga Ga Ga Ga Co Ga Co Ga Ga Ga Co Ga Ga Ga, ×1, 26.45, +68.5
Ga Co Co Ga Ga Co Ga Ga Ga Ga Ga Ga Co Ga Ga Ga, ×1, 26.59, +52.0
Ga Co Ga Co Ga Ga Ga Ga Ga Ga Ga Co Ga Co Ga Ga, ×1, 25.89, +60.5, left the framework
Co Co Co Co Ga Ga Ga Ga Ga Ga Ga Ga Ga Ga Ga Ga, ×1, 25.48, +12.7
Ga Co Co Ga Ga Ga Ga Ga Co Ga Ga Ga Co Ga Ga Ga, ×1, 26.07, +57.8
Co Co Ga Co Co Ga Ga Ga Ga Ga Ga Ga Ga Ga Ga Ga, ×1, 25.80, +36.0
Co Co Ga Ga Co Co Ga Ga Ga Ga Ga Ga Ga Ga Ga Ga, ×1, 26.11, +68.8
Ga Co Ga Co Ga Ga Ga Co Ga Ga Ga Co Ga Ga Ga Ga, ×1, 26.16, +63.5, left the framework
Co Ga Co Co Ga Ga Ga Ga Ga Co Ga Ga Ga Ga Ga Ga, ×1, 25.78, +64.3, left the framework
Ga Co Ga Co Ga Co Co Ga Ga Ga Ga Ga Ga Ga Ga Ga, ×1, 25.88, +56.5
Co Co Co Ga Ga Co Ga Ga Ga Ga Ga Ga Ga Ga Ga Ga, ×1, 26.18, +48.5
Co Co Co Ga Ga Ga Ga Ga Co Ga Ga Ga Ga Ga Ga Ga, ×1, 26.07, +52.4
Ga Co Ga Co Ga Ga Co Ga Co Ga Ga Ga Ga Ga Ga Ga, ×1, 25.45, +59.9
Co Ga Co Ga Ga Ga Ga Ga Ga Ga Co Ga Co Ga Ga Ga, ×1, 25.92, +62.8, left the framework
Co Co Ga Ga Ga Ga Co Ga Ga Ga Ga Ga Co Ga Ga Ga, ×1, 25.88, +44.1
Ga Co Co Co Ga Ga Ga Ga Ga Ga Ga Ga Co Ga Ga Ga, ×1, 25.67, +60.6
Co Co Co Ga Ga Ga Ga Ga Ga Ga Co Ga Ga Ga Ga Ga, ×1, 26.07, +46.9
Co Co Ga Co Ga Ga Ga Ga Ga Ga Ga Ga Co Ga Ga Ga, ×1, 25.57, +7.7
Ga Co Co Ga Ga Ga Co Ga Ga Ga Ga Ga Co Ga Ga Ga, ×1, 26.18, +60.0
Co Co Ga Co Ga Ga Ga Ga Ga Co Ga Ga Ga Ga Ga Ga, ×1, 25.83, +38.8
Co Ga Ga Co Ga Ga Ga Ga Ga Co Ga Ga Co Ga Ga Ga, ×1, 27.18, +61.6, left the framework
Co Co Ga Ga Ga Co Ga Ga Ga Ga Ga Ga Co Ga Ga Ga, ×1, 26.10, +38.4
Ga Co Ga Co Ga Co Ga Ga Co Ga Ga Ga Ga Ga Ga Ga, ×1, 25.50, +57.2
Co Co Ga Ga Ga Ga Ga Ga Ga Ga Co Ga Co Ga Ga Ga, ×1, 25.96, +41.1
Co Co Co Ga Ga Ga Co Ga Ga Ga Ga Ga Ga Ga Ga Ga, ×1, 26.00, +50.9
Ga Co Ga Co Ga Ga Ga Ga Co Ga Co Ga Ga Ga Ga Ga, ×1, 25.28, +68.8
Co Co Ga Ga Ga Ga Ga Ga Co Ga Ga Ga Co Ga Ga Ga, ×1, 26.08, +39.6
Ga Co Co Ga Ga Ga Ga Ga Ga Ga Ga Ga Co Co Ga Ga, ×1, 27.04, +60.9, left the framework
Co Co Co Ga Ga Ga Ga Co Ga Ga Ga Ga Ga Ga Ga Ga, ×1, 26.01, +46.8
Ga Co Ga Co Ga Co Ga Ga Ga Ga Ga Co Ga Ga Ga Ga, ×1, 25.58, +46.3
Co Ga Co Co Ga Ga Ga Ga Ga Ga Ga Ga Ga Ga Ga Co, ×1, 26.59, +63.2, left the framework
Co Co Ga Ga Co Ga Ga Ga Ga Ga Ga Ga Ga Ga Co Ga, ×1, 26.08, +66.5
Ga Co Ga Co Ga Ga Ga Ga Co Ga Ga Co Ga Ga Ga Ga, ×1, 25.24, +55.9
Co Co Ga Ga Ga Ga Ga Ga Ga Ga Ga Co Co Ga Ga Ga, ×1, 26.25, +39.9
Co Co Co Ga Ga Ga Ga Ga Ga Ga Ga Ga Ga Ga Co Ga, ×1, 26.20, +49.1
Ga Co Ga Co Ga Ga Co Ga Ga Ga Ga Ga Ga Co Ga Ga, ×1, 25.75, +66.0
Co Co Co Ga Ga Ga Ga Ga Ga Ga Ga Ga Ga Co Ga Ga, ×1, 26.22, +43.0
Co Ga Ga Co Ga Ga Ga Ga Ga Ga Ga Ga Co Ga Ga Co, ×1, 27.16, +63.4, left the framework
Ga Co Ga Co Ga Co Ga Ga Ga Ga Ga Ga Ga Ga Co Ga, ×1, 25.85, +66.4
Co Co Ga Co Ga Ga Ga Ga Ga Ga Ga Ga Ga Ga Ga Co, ×1, 25.86, +42.1
Ga Co Ga Co Ga Ga Ga Co Co Ga Ga Ga Ga Ga Ga Ga, ×1, 25.38, +66.7
Co Co Ga Ga Ga Ga Ga Co Ga Ga Ga Ga Co Ga Ga Ga, ×1, 25.75, +38.3
Co Co Ga Ga Ga Ga Ga Ga Ga Ga Ga Ga Co Ga Co Ga, ×1, 26.00, +34.8
Ga Co Ga Co Ga Ga Co Ga Ga Ga Ga Co Ga Ga Ga Ga, ×1, 25.49, +61.1
Co Co Co Ga Ga Ga Ga Ga Ga Ga Ga Co Ga Ga Ga Ga, ×1, 26.20, +49.1
Ga Co Ga Co Ga Co Ga Co Ga Ga Ga Ga Ga Ga Ga Ga, ×1, 26.01, +63.3
Co Co Ga Ga Ga Ga Ga Ga Ga Ga Ga Ga Co Co Ga Ga, ×1, 26.13, +34.8
Ga Co Ga Co Ga Ga Ga Ga Co Ga Ga Ga Ga Co Ga Ga, ×1, 25.27, +62.9
Ga Co Ga Co Ga Co Ga Ga Ga Ga Ga Ga Ga Co Ga Ga, ×1, 26.04, +63.6
Ga Co Ga Ga Co Ga Ga Ga Ga Ga Ga Co Co Ga Ga Ga, ×1, 26.52, +67.4, left the framework
Ga Co Co Ga Ga Ga Ga Ga Ga Ga Ga Co Co Ga Ga Ga, ×1, 26.81, +61.8
Co Ga Ga Co Ga Ga Ga Co Ga Ga Ga Ga Co Ga Ga Ga, ×1, 26.64, +59.1
Ga Co Ga Co Ga Ga Ga Ga Ga Ga Ga Ga Co Co Ga Ga, ×1, 26.63, +61.8, left the framework
Co Co Ga Co Ga Ga Ga Co Ga Ga Ga Ga Ga Ga Ga Ga, ×1, 25.64, +36.6
Ga Co Ga Co Ga Ga Ga Ga Co Ga Ga Ga Ga Ga Ga Co, ×1, 25.80, +67.1
Co Co Ga Ga Ga Ga Ga Ga Ga Ga Ga Ga Co Ga Ga Co, ×1, 26.02, +44.8
Co Co Ga Ga Ga Ga Ga Ga Co Ga Ga Ga Ga Co Ga Ga, ×1, 26.08, +64.0
Co Co Ga Ga Ga Co Ga Ga Ga Ga Ga Ga Ga Co Ga Ga, ×1, 25.93, +63.1
Co Ga Ga Co Ga Ga Ga Ga Ga Ga Ga Ga Co Ga Co Ga, ×1, 26.50, +59.0
Co Co Ga Co Ga Ga Ga Ga Ga Ga Ga Ga Ga Ga Co Ga, ×1, 25.68, +38.0
Ga Co Ga Ga Ga Ga Ga Ga Co Ga Ga Ga Co Co Ga Ga, ×1, 25.81, +67.4
Co Co Ga Ga Ga Co Ga Ga Ga Ga Ga Ga Ga Ga Co Ga, ×1, 26.16, +67.6
Co Co Ga Co Ga Ga Ga Ga Ga Ga Ga Ga Ga Co Ga Ga, ×1, 25.85, +36.2
Ga Co Co Co Ga Ga Ga Ga Ga Ga Ga Co Ga Ga Ga Ga, ×1, 25.79, +54.9
Ga Co Ga Co Co Ga Ga Ga Ga Ga Ga Co Ga Ga Ga Ga, ×1, 26.18, +62.8, left the framework
Co Ga Co Ga Ga Ga Ga Ga Ga Ga Ga Ga Co Ga Ga Co, ×1, 27.05, +66.3, left the framework
Co Co Co Ga Ga Ga Ga Ga Ga Ga Ga Ga Ga Ga Ga Co, ×1, 26.24, +47.0
Ga Co Co Co Ga Ga Ga Ga Ga Ga Ga Ga Ga Co Ga Ga, ×1, 26.09, +62.5
Co Ga Co Co Ga Ga Ga Co Ga Ga Ga Ga Ga Ga Ga Ga, ×1, 25.42, +57.6
Co Co Ga Co Ga Ga Ga Ga Ga Ga Ga Co Ga Ga Ga Ga, ×1, 25.72, +37.2
Ga Co Ga Ga Ga Ga Co Ga Ga Ga Ga Ga Co Co Ga Ga, ×1, 26.25, +64.8, left the framework
Ga Co Co Ga Ga Co Ga Ga Ga Ga Ga Ga Ga Co Ga Ga, ×1, 26.78, +66.7
Ga Co Ga Co Ga Ga Ga Ga Ga Ga Ga Co Co Ga Ga Ga, ×1, 25.95, +35.6, left the framework

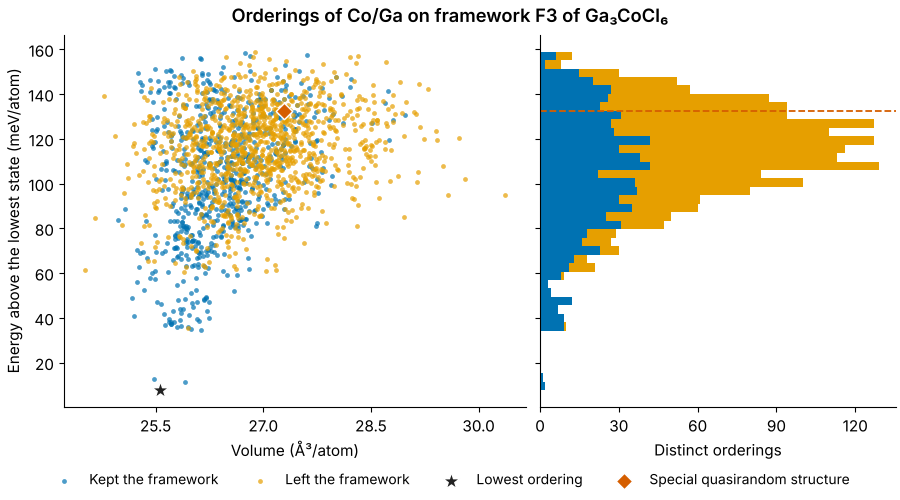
The 1,820 distinct orderings of Co/Ga in the 40-atom cell of framework F3 lie from +7.7 to +159.0 meV/atom once relaxed. The special quasirandom structure lies at +132.5. The mean over all arrangements is +111.0. In 1,111 the atoms left the framework.
